# Adsorption of small molecules: GeRh8Au3, polymorph F2-1

GeRh8Au3 is treated as an alloy, with no charges.

## Set-up

The slabs are cut from polymorph F2-1, in the structure from the search's learned potential, unrelaxed in DFT. Its indices are those of the surface energies.

The adsorption energy is E = E_both − E_slab − E_molecule, which is negative where the molecule binds. It bears on how the crystal takes to air, and on its use as a sensor or a catalyst.

The face is (−1 0 0), on its best cut. It is the upper side of the (100) slab, whose other side differs and isn't searched. It is in a slab of 192 atoms whose surface cell is 7.70 by 7.70 Å at 90.0°, with one molecule in it. The sites are searched in PET-MAD, an open machine-learned potential trained on r²SCAN, with the D3 dispersion correction added. D3 alone treats Rh as Ag. In each try the molecule is turned at random, lowered at a random place until it touches, and relaxed together with 16 of the slab's atoms. Those over 4 Å under the top are held. Water is also started split, as OH and H. A molecule counts as split if its own bonds have changed. After each try the molecule is taken away and the face relaxed again. If that lies over 0.05 eV under the clean face, the molecule has also set off a change of the face, and E_slab is the changed face's energy. A try doesn't count if it gains over 6 eV, if it only swaps an H with the slab, or if the molecule or a piece of it ends over 4.5 Å from the slab.

## The search

PET-MAD returned −1201.5856 eV for the clean slab, and the following for the molecules alone.

| Molecule | Energy (eV) | Bonds (Å) |
| --- | --- | --- |
| H₂O | −15.3019 | O–H 0.96, O–H 0.96 |
| CO₂ | −24.7570 | C–O 1.16, C–O 1.16 |
| CO | −16.0395 | O–C 1.13 |
| NH₃ | −20.7768 | N–H 1.01, N–H 1.01, N–H 1.01 |

### H₂O

The contacts are the shortest distance from each of the molecule's elements to the slab, and name the molecule's atom first. The height is its mean above the face's outermost atom.

| Started | Ended | Energy (eV) | E_slab (eV) | Adsorption energy (eV) | Its bonds (Å) | Closest contacts (Å) | Height (Å) | Face's largest move (Å) | Counts |
| --- | --- | --- | --- | --- | --- | --- | --- | --- | --- |
| whole | whole | −1217.7743 | −1202.3375 | −0.135 | O–H 0.96, O–H 0.96 | O–Au 2.77, H–Au 2.97 | 2.56 | 0.97 | yes |
| whole | whole | −1217.7535 | −1202.3214 | −0.130 | O–H 0.96, O–H 0.97 | O–Au 2.70, H–Au 2.92 | 2.41 | 0.61 | yes |
| whole | whole | −1217.5722 | −1202.1509 | −0.119 | O–H 0.96, O–H 0.96 | O–Au 2.90, H–Au 3.00 | 2.50 | 0.52 | yes |
| split | whole | −1217.5648 | −1202.1501 | −0.113 | O–H 0.96, O–H 0.96 | O–Au 2.90, H–Au 2.96 | 2.49 | 0.52 | yes |
| whole | whole | −1217.7173 | −1202.3189 | −0.097 | O–H 0.96, O–H 0.96 | O–Au 2.84, H–Au 2.95 | 2.57 | 0.68 | yes |
| whole | whole | −1217.7188 | −1202.3248 | −0.092 | O–H 0.96, O–H 0.96 | O–Au 2.87, H–Au 3.06 | 2.47 | 0.77 | yes |
| whole | whole | −1216.9735 | −1201.5856 | −0.086 | O–H 0.96, O–H 0.96 | O–Au 2.73, H–Au 2.94 | 2.70 | 0.06 | yes |
| whole | whole | −1216.9249 | −1201.5856 | −0.037 | O–H 0.96, O–H 0.96 | H–Au 2.59, O–Au 3.31 | 2.99 | 0.07 | yes |
| split | split | −1216.3794 | −1202.1498 | 1.072 | O–H 0.97 | H–Au 1.74, O–Au 2.18 | 1.24 | 0.54 | yes |
| split | split | −1216.3549 | −1202.1492 | 1.096 | O–H 0.97 | H–Au 1.74, O–Au 2.18 | 1.22 | 0.54 | yes |
| split | split | −1216.3392 | −1202.1495 | 1.112 | O–H 0.97 | H–Au 1.74, O–Au 2.20 | 1.31 | 0.54 | yes |
| split | split | −1216.2721 | −1202.1498 | 1.180 | O–H 0.96 | H–Au 1.72, O–Au 2.20 | 1.39 | 0.53 | yes |
| split | split | −1216.1155 | −1202.1502 | 1.337 | O–H 0.97 | H–Au 1.59, O–Au 2.17 | 1.55 | 0.54 | yes |
| split | split | −1216.1021 | −1202.1514 | 1.351 | O–H 0.97 | H–Au 1.58, O–Au 2.17 | 1.49 | 0.55 | yes |

### CO₂

| Started | Ended | Energy (eV) | E_slab (eV) | Adsorption energy (eV) | Its bonds (Å) | Closest contacts (Å) | Height (Å) | Face's largest move (Å) | Counts |
| --- | --- | --- | --- | --- | --- | --- | --- | --- | --- |
| whole | whole | −1226.5613 | −1201.5856 | −0.219 | C–O 1.16, C–O 1.16 | O–Au 3.59, C–Au 3.77 | 3.41 | 0.04 | yes |
| whole | whole | −1226.5580 | −1201.5856 | −0.215 | C–O 1.16, C–O 1.16 | O–Au 3.45, C–Au 3.56 | 3.30 | 0.04 | yes |
| whole | whole | −1226.5580 | −1201.5856 | −0.215 | C–O 1.16, C–O 1.16 | O–Au 3.39, C–Au 3.40 | 3.23 | 0.07 | yes |
| whole | whole | −1226.5566 | −1201.5856 | −0.214 | C–O 1.16, C–O 1.16 | C–Au 3.36, O–Au 3.51 | 3.35 | 0.02 | yes |
| whole | whole | −1226.5557 | −1201.5856 | −0.213 | C–O 1.16, C–O 1.16 | C–Au 3.45, O–Au 3.54 | 3.23 | 0.04 | yes |
| whole | whole | −1226.5449 | −1201.5856 | −0.202 | C–O 1.16, C–O 1.16 | C–Au 3.39, O–Au 3.55 | 3.21 | 0.03 | yes |
| whole | whole | −1226.5448 | −1201.5856 | −0.202 | C–O 1.16, C–O 1.16 | O–Au 3.49, C–Au 3.73 | 3.38 | 0.03 | yes |

### CO

| Started | Ended | Energy (eV) | E_slab (eV) | Adsorption energy (eV) | Its bonds (Å) | Closest contacts (Å) | Height (Å) | Face's largest move (Å) | Counts |
| --- | --- | --- | --- | --- | --- | --- | --- | --- | --- |
| whole | whole | −1218.7253 | −1202.3302 | −0.356 | O–C 1.13 | C–Au 1.97, O–Au 3.10 | 2.46 | 0.75 | yes |
| whole | whole | −1218.4032 | −1202.3202 | −0.044 | O–C 1.13 | C–Au 3.01, O–Au 3.47 | 2.97 | 0.75 | yes |
| whole | whole | −1217.6562 | −1201.5856 | −0.031 | O–C 1.13 | C–Au 3.13, O–Au 3.55 | 3.06 | 0.03 | yes |
| whole | whole | −1218.3990 | −1202.3306 | −0.029 | O–C 1.13 | C–Au 3.19, O–Au 3.51 | 2.98 | 0.74 | yes |
| whole | whole | −1217.6535 | −1201.5856 | −0.028 | O–C 1.13 | C–Au 2.78, O–Au 3.43 | 2.92 | 0.05 | yes |
| whole | whole | −1217.6519 | −1201.5856 | −0.027 | O–C 1.13 | C–Au 2.84, O–Au 3.41 | 3.09 | 0.07 | yes |
| whole | whole | −1217.6381 | −1201.5856 | −0.013 | O–C 1.13 | C–Au 3.19, O–Au 3.64 | 3.16 | 0.06 | yes |

### NH₃

| Started | Ended | Energy (eV) | E_slab (eV) | Adsorption energy (eV) | Its bonds (Å) | Closest contacts (Å) | Height (Å) | Face's largest move (Å) | Counts |
| --- | --- | --- | --- | --- | --- | --- | --- | --- | --- |
| whole | whole | −1223.4332 | −1202.1505 | −0.506 | N–H 1.01, N–H 1.01, N–H 1.01 | N–Au 2.32, H–Au 2.78 | 2.47 | 0.53 | yes |
| whole | whole | −1223.4272 | −1202.1493 | −0.501 | N–H 1.01, N–H 1.01, N–H 1.01 | N–Au 2.32, H–Au 2.81 | 2.49 | 0.53 | yes |
| whole | whole | −1223.5102 | −1202.3337 | −0.400 | N–H 1.01, N–H 1.01, N–H 1.01 | N–Au 2.36, H–Au 2.84 | 2.59 | 0.74 | yes |
| whole | whole | −1223.4989 | −1202.3283 | −0.394 | N–H 1.01, N–H 1.01, N–H 1.01 | N–Au 2.36, H–Au 2.85 | 2.61 | 1.05 | yes |
| whole | whole | −1223.2602 | −1202.1508 | −0.333 | N–H 1.01, N–H 1.01, N–H 1.01 | N–Au 2.43, H–Au 2.90 | 2.37 | 0.53 | yes |
| whole | whole | −1222.9905 | −1202.1516 | −0.062 | N–H 1.01, N–H 1.01, N–H 1.01 | H–Au 3.04, N–Au 3.41 | 2.66 | 0.51 | yes |
| whole | whole | −1222.8088 | −1202.3204 | 0.288 | N–H 1.01, N–H 1.01, N–H 1.02 | N–Au 2.36, H–Au 2.84 | 2.48 | 0.19 | yes, though still falling |

For the most strongly bound try, NH₃, E = −1223.4332 − (−1202.1505) − (−20.7768) = −0.506 eV. The whole search took 30 minutes on a machine with 60 CPU cores.

## Result

| Molecule | PET-MAD (eV) | Closest contacts (Å) |
| --- | --- | --- |
| NH₃ | −0.51 | N–Au 2.32, H–Au 2.78 |
| CO | −0.36 | C–Au 1.97, O–Au 3.10 |
| CO₂ | −0.22 | O–Au 3.59, C–Au 3.77 |
| H₂O | −0.13 | O–Au 2.77, H–Au 2.97 |
| H₂O, split | 1.07 | H–Au 1.74, O–Au 2.18 |

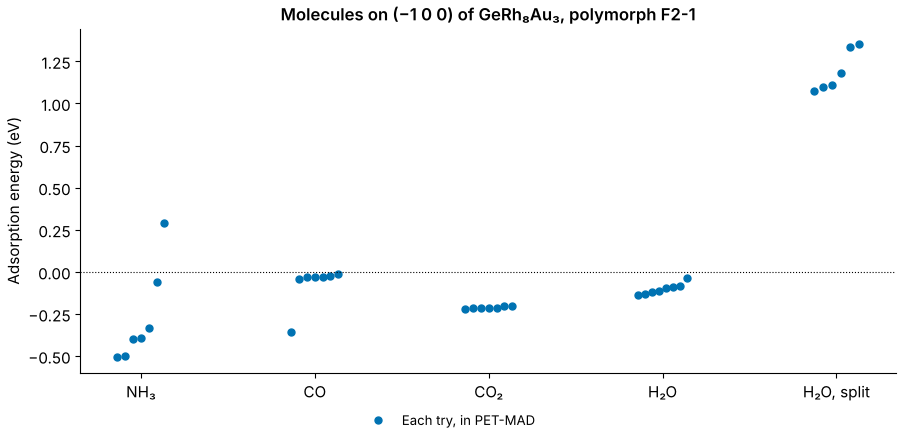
The adsorption energy at the end of each try that counts. Below zero the molecule is bound.

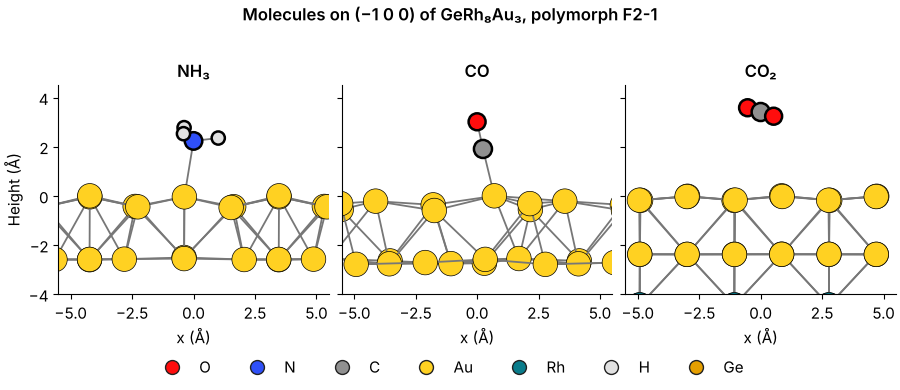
The geometries of the most strongly bound molecules in PET-MAD, seen along y, with a slice of the slab 7.2 Å deep. The molecule's atoms have heavy outlines and are drawn in front, and heights are from the face's outermost atom, which can lie outside the slice.

## Limits

These are static energies at 0 K for one molecule in each cell, with no zero-point energy or entropy. No barrier to splitting was calculated, and a search from random starts can miss the lowest site. Molecules with a spin, such as O₂, were left out, as PET-MAD has none. CO₂ was only started straight, and its lowest try stayed nearly so. Bent and bonded to the face, it might bind far more strongly. Spin–orbit coupling is left out, though it is strong in Au. No try has a value in DFT, so these have no error bar.

## Warnings and later runs

These are from the report's output for this calculation, and apply here too.

PET-MAD usually overbinds CO₂. On other faces, DFT bound it more weakly in 95% of 257 checks, by a median of 0.15 eV, or 28%.
